# Powder patterns and thermal motion: In3Ag3N4O16, polymorph S10

DFT here is VASP in r²SCAN+rVV10.

The nominal charges in In3Ag3N4O16 are In +3, Ag +1, N +5 and O -2.

The phonons here are calculated in the learned interatomic potential that was used for the structure search.

A powder pattern is how a laboratory would recognise the phase. The lines' places follow from the cell by Bragg's law, λ = 2d sin θ, and their strengths from the structure factor F = Σ f·exp(−2π² g·U·g)·exp(2πi g·r), summed over the atoms. Here g is the reciprocal vector of length 1/d, r an atom's place, U its tensor of mean square displacements, and f its scattering strength. For X-rays f starts at the atomic number and falls with sin θ/λ, and for neutrons it's a fixed length, which doesn't grow with the atomic number. Both come from standard tables for neutral, natural atoms. The wavelength is set to λ = 1.5406 Å (copper Kα₁) throughout.

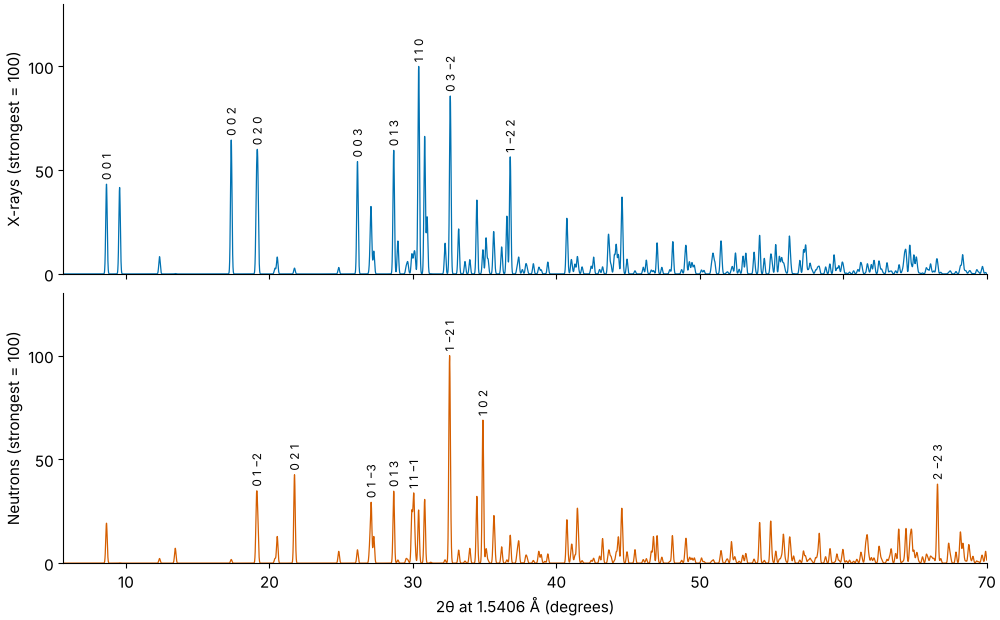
The calculated powder pattern of S10, for X-rays (top) and neutrons (bottom). Lines are given a full width of 0.12°, and some strong peaks are labelled, in the conventional cell of S10, by the reflection that adds the most at their top.

## Polymorph S10

DFT's static cell, in P1, has a = 3.384, b = 9.406 and c = 10.392 Å, with α = 93.2°, β = 99.3° and γ = 99.5°. No thermal expansion could be calculated for it, so that cell is used, and a warm sample's lines would shift.

Its harmonic phonons in the learned potential aren't all real as interpolated, so no thermal factors are applied, and the lines at high angles are too strong.

### The strongest X-ray line, worked through

For 0 3 −2, d = 2.7439 Å, so 2θ = 32.61° and sin θ/λ = 0.1822 per Å. Each element's sum is over its atoms in the calculated cell of 26, and holds their phases.

| Element | f (electrons) | Sum, real part | Imaginary part |
| --- | --- | --- | --- |
| N | 4.85 | 3.506 | 1.458 |
| O | 5.93 | −3.495 | −0.184 |
| Ag | 39.23 | 2.805 | 0.946 |
| In | 40.69 | 2.746 | 1.192 |

Adding f times each sum gives |F| = 236.5 electrons. The line's strength is |F|² times the number of equivalent reflections, 2, times the Lorentz and polarisation factor (1 + cos²2θ)/(sin²θ·cos θ) = 22.6. Neutrons have the same form without the factor 1 + cos²2θ.

### Lines

From 2θ = 3.1° to 70°, 252 distinct reflections reach 1% of the strongest for X-rays or for neutrons. These are the 150 strongest. Reflections that overlap are listed apart.

| h k l | d (Å) | 2θ (°) | Equivalents | X-ray F (electrons) | X-ray strength (strongest = 100) | Neutron F (fm) | Neutron strength (strongest = 100) |
| --- | --- | --- | --- | --- | --- | --- | --- |
| 0 0 1 | 10.2197 | 8.65 | 2 | 43.7 | 52.7 | 12.5 | 21.8 |
| 0 1 0 | 9.2441 | 9.56 | 2 | 47.4 | 50.7 | 1.2 | 0.2 |
| 0 1 −1 | 7.1654 | 12.34 | 2 | 27.5 | 10.1 | 6.1 | 2.5 |
| 0 1 1 | 6.5828 | 13.44 | 2 | 4.6 | 0.2 | 11.8 | 8.1 |
| 0 0 2 | 5.1098 | 17.34 | 2 | 108.1 | 78.6 | 7.5 | 2.0 |
| 0 1 −2 | 4.6423 | 19.10 | 2 | 92.0 | 46.7 | 33.6 | 32.8 |
| 0 2 0 | 4.6220 | 19.19 | 2 | 101.0 | 55.7 | 26.6 | 20.3 |
| 0 1 2 | 4.3193 | 20.55 | 2 | 45.7 | 9.9 | 24.0 | 14.5 |
| 0 2 1 | 4.0830 | 21.75 | 2 | 28.5 | 3.4 | 46.2 | 48.2 |
| 0 2 −2 | 3.5827 | 24.83 | 2 | 34.5 | 3.8 | 19.2 | 6.4 |
| 0 0 3 | 3.4066 | 26.14 | 2 | 151.7 | 66.0 | 21.5 | 7.3 |
| 1 0 −1 | 3.3005 | 26.99 | 2 | 37.4 | 3.7 | 24.2 | 8.7 |
| 0 2 2 | 3.2914 | 27.07 | 2 | 102.8 | 28.1 | 13.8 | 2.8 |
| 0 1 −3 | 3.2884 | 27.09 | 2 | 31.4 | 2.6 | 40.4 | 24.1 |
| 1 0 0 | 3.2878 | 27.10 | 2 | 21.2 | 1.2 | 17.1 | 4.3 |
| 1 −1 0 | 3.2860 | 27.11 | 2 | 59.8 | 9.5 | 8.4 | 1.0 |
| −1 1 1 | 3.2668 | 27.28 | 2 | 71.3 | 13.3 | 31.5 | 14.5 |
| 0 1 3 | 3.1117 | 28.66 | 2 | 175.4 | 72.5 | 54.4 | 39.3 |
| 0 3 0 | 3.0814 | 28.95 | 2 | 91.6 | 19.3 | 11.5 | 1.7 |
| 1 0 −2 | 3.0119 | 29.64 | 2 | 53.5 | 6.3 | 11.1 | 1.5 |
| 1 0 1 | 2.9831 | 29.93 | 2 | 73.1 | 11.5 | 47.2 | 27.2 |
| 1 1 −1 | 2.9708 | 30.06 | 2 | 63.1 | 8.5 | 53.6 | 34.9 |
| −1 1 2 | 2.9625 | 30.14 | 2 | 71.1 | 10.7 | 27.9 | 9.4 |
| 1 1 0 | 2.9385 | 30.39 | 2 | 210.4 | 92.1 | 47.3 | 26.6 |
| 1 −2 0 | 2.9346 | 30.44 | 2 | 134.9 | 37.7 | 16.6 | 3.3 |
| −1 2 1 | 2.8988 | 30.82 | 2 | 199.8 | 80.6 | 54.8 | 34.8 |
| 0 3 1 | 2.8832 | 30.99 | 2 | 129.1 | 33.2 | 0.7 | 0.0 |
| 1 1 −2 | 2.7741 | 32.24 | 2 | 99.2 | 18.0 | 13.0 | 1.8 |
| 1 −2 1 | 2.7485 | 32.55 | 2 | 65.9 | 7.8 | 97.8 | 100.0 |
| 0 3 −2 | 2.7439 | 32.61 | 2 | 236.5 | 100.0 | 46.4 | 22.5 |
| 1 1 1 | 2.6970 | 33.19 | 2 | 123.9 | 26.4 | 26.6 | 7.1 |
| −1 2 2 | 2.6627 | 33.63 | 2 | 66.2 | 7.3 | 10.7 | 1.1 |
| 0 2 3 | 2.6372 | 33.97 | 2 | 71.7 | 8.4 | 29.0 | 8.1 |
| 1 0 −3 | 2.6009 | 34.45 | 2 | 122.2 | 23.7 | 42.9 | 17.3 |
| 1 −1 2 | 2.6004 | 34.46 | 2 | 111.8 | 19.8 | 45.2 | 19.2 |
| 1 0 2 | 2.5702 | 34.88 | 2 | 95.9 | 14.2 | 92.1 | 78.0 |
| 0 0 4 | 2.5549 | 35.09 | 2 | 101.4 | 15.7 | 12.8 | 1.5 |
| −1 1 3 | 2.5538 | 35.11 | 2 | 60.4 | 5.5 | 26.6 | 6.4 |
| 0 3 2 | 2.5448 | 35.24 | 2 | 74.2 | 8.3 | 13.0 | 1.5 |
| 0 1 −4 | 2.5182 | 35.62 | 2 | 122.0 | 21.9 | 44.2 | 17.3 |
| 1 2 −1 | 2.5141 | 35.68 | 2 | 60.7 | 5.4 | 39.0 | 13.4 |
| 1 2 0 | 2.4805 | 36.18 | 2 | 103.2 | 15.2 | 31.8 | 8.7 |
| 1 1 −3 | 2.4564 | 36.55 | 2 | 156.0 | 33.9 | 14.6 | 1.8 |
| −1 3 1 | 2.4418 | 36.78 | 2 | 91.4 | 11.5 | 6.5 | 0.3 |
| 1 −2 2 | 2.4413 | 36.79 | 2 | 204.3 | 57.3 | 42.2 | 14.9 |
| 0 1 4 | 2.4105 | 37.27 | 2 | 54.9 | 4.0 | 27.4 | 6.1 |
| 1 2 −2 | 2.4039 | 37.38 | 2 | 84.3 | 9.4 | 37.6 | 11.4 |
| 1 −3 1 | 2.3736 | 37.87 | 2 | 63.8 | 5.2 | 21.7 | 3.7 |
| −1 2 3 | 2.3425 | 38.40 | 2 | 69.3 | 6.0 | 13.8 | 1.5 |
| 0 2 −4 | 2.3212 | 38.76 | 2 | 38.9 | 1.9 | 25.4 | 4.9 |
| 0 4 0 | 2.3110 | 38.94 | 2 | 44.3 | 2.4 | 24.8 | 4.6 |
| −1 3 2 | 2.2848 | 39.41 | 2 | 76.9 | 7.0 | 26.1 | 5.0 |
| 0 4 1 | 2.2140 | 40.72 | 2 | 153.4 | 25.8 | 49.7 | 17.2 |
| 1 0 −4 | 2.2110 | 40.78 | 2 | 81.5 | 7.3 | 27.8 | 5.4 |
| 1 2 −3 | 2.1977 | 41.04 | 2 | 82.0 | 7.3 | 30.6 | 6.4 |
| 0 3 3 | 2.1943 | 41.10 | 2 | 49.3 | 2.6 | 31.1 | 6.6 |
| 1 0 3 | 2.1846 | 41.29 | 2 | 73.6 | 5.8 | 25.3 | 4.3 |
| 0 4 −2 | 2.1763 | 41.46 | 2 | 92.2 | 9.0 | 58.6 | 23.1 |
| −1 1 4 | 2.1726 | 41.53 | 2 | 50.0 | 2.6 | 35.7 | 8.5 |
| 1 1 −4 | 2.1288 | 42.43 | 2 | 67.4 | 4.5 | 15.3 | 1.5 |
| 1 −2 3 | 2.1207 | 42.60 | 2 | 99.7 | 9.9 | 20.4 | 2.7 |
| 1 2 2 | 2.0916 | 43.22 | 2 | 65.9 | 4.2 | 46.3 | 13.4 |
| 1 3 0 | 2.0733 | 43.62 | 2 | 142.0 | 19.0 | 26.6 | 4.3 |
| 1 −4 0 | 2.0702 | 43.69 | 2 | 98.9 | 9.2 | 27.7 | 4.7 |
| −1 3 3 | 2.0649 | 43.81 | 2 | 74.6 | 5.2 | 23.8 | 3.5 |
| 0 3 −4 | 2.0545 | 44.04 | 2 | 107.5 | 10.6 | 13.5 | 1.1 |
| 1 1 3 | 2.0488 | 44.17 | 2 | 135.4 | 16.8 | 30.6 | 5.6 |
| −1 4 1 | 2.0420 | 44.33 | 2 | 77.0 | 5.4 | 18.7 | 2.1 |
| 0 4 2 | 2.0415 | 44.34 | 2 | 61.9 | 3.5 | 39.0 | 9.1 |
| 0 1 −5 | 2.0325 | 44.54 | 2 | 141.1 | 17.9 | 58.0 | 19.9 |
| −1 2 4 | 2.0304 | 44.59 | 2 | 189.2 | 32.0 | 47.6 | 13.4 |
| 1 −4 1 | 2.0162 | 44.92 | 2 | 99.3 | 8.7 | 32.6 | 6.2 |
| 0 4 −3 | 1.9928 | 45.48 | 2 | 46.2 | 1.8 | 35.9 | 7.4 |
| 1 2 −4 | 1.9605 | 46.27 | 2 | 89.4 | 6.6 | 18.5 | 1.9 |
| 1 −3 3 | 1.9468 | 46.62 | 2 | 52.8 | 2.3 | 34.0 | 6.3 |
| −1 4 2 | 1.9409 | 46.77 | 2 | 49.5 | 2.0 | 51.5 | 14.5 |
| 0 2 −5 | 1.9310 | 47.02 | 2 | 151.6 | 18.2 | 52.6 | 15.0 |
| 1 −1 4 | 1.8907 | 48.09 | 2 | 55.7 | 2.3 | 53.2 | 14.7 |
| 0 3 4 | 1.8894 | 48.12 | 2 | 145.2 | 15.9 | 8.2 | 0.4 |
| −1 1 5 | 1.8584 | 48.98 | 2 | 106.5 | 8.2 | 32.1 | 5.2 |
| 1 2 3 | 1.8558 | 49.05 | 2 | 134.1 | 13.0 | 47.4 | 11.3 |
| 0 5 0 | 1.8488 | 49.25 | 2 | 76.8 | 4.2 | 11.5 | 0.7 |
| 1 1 −5 | 1.8419 | 49.44 | 2 | 86.5 | 5.3 | 21.5 | 2.3 |
| −1 4 3 | 1.7953 | 50.82 | 2 | 82.5 | 4.5 | 14.9 | 1.0 |
| 0 5 1 | 1.7928 | 50.89 | 2 | 88.3 | 5.2 | 3.8 | 0.1 |
| 0 4 −4 | 1.7913 | 50.94 | 2 | 104.2 | 7.2 | 19.2 | 1.7 |
| 0 5 −2 | 1.7878 | 51.04 | 2 | 99.0 | 6.5 | 3.5 | 0.1 |
| 1 1 4 | 1.7751 | 51.44 | 2 | 85.1 | 4.7 | 18.1 | 1.5 |
| 0 3 −5 | 1.7742 | 51.46 | 2 | 122.4 | 9.7 | 28.7 | 3.8 |
| 1 4 −1 | 1.7726 | 51.51 | 2 | 114.6 | 8.5 | 23.8 | 2.6 |
| 1 4 0 | 1.7510 | 52.20 | 2 | 55.3 | 1.9 | 49.6 | 11.2 |
| 1 4 −2 | 1.7422 | 52.48 | 2 | 140.8 | 12.2 | 14.2 | 0.9 |
| 1 −3 4 | 1.7258 | 53.02 | 2 | 113.5 | 7.8 | 18.1 | 1.5 |
| 1 −5 1 | 1.7202 | 53.20 | 2 | 142.6 | 12.2 | 34.6 | 5.3 |
| 0 0 6 | 1.7033 | 53.78 | 2 | 143.7 | 12.1 | 22.3 | 2.2 |
| −2 1 1 | 1.6919 | 54.17 | 2 | 193.1 | 21.5 | 71.9 | 22.1 |
| 1 4 1 | 1.6826 | 54.49 | 2 | 126.9 | 9.1 | 18.8 | 1.5 |
| 2 −1 0 | 1.6701 | 54.93 | 2 | 126.6 | 8.9 | 71.8 | 21.5 |
| 1 4 −3 | 1.6670 | 55.04 | 2 | 88.0 | 4.3 | 14.4 | 0.9 |
| −1 5 2 | 1.6602 | 55.29 | 2 | 173.2 | 16.5 | 35.6 | 5.2 |
| 1 3 3 | 1.6533 | 55.54 | 2 | 135.8 | 10.0 | 22.4 | 2.1 |
| 1 −5 2 | 1.6486 | 55.71 | 2 | 118.1 | 7.5 | 24.2 | 2.4 |
| 0 4 4 | 1.6457 | 55.82 | 2 | 91.6 | 4.5 | 59.4 | 14.4 |
| −1 4 4 | 1.6347 | 56.22 | 2 | 139.2 | 10.2 | 23.2 | 2.2 |
| 1 −1 5 | 1.6343 | 56.24 | 2 | 129.1 | 8.8 | 41.8 | 7.0 |
| 1 0 −6 | 1.6319 | 56.33 | 2 | 95.8 | 4.8 | 36.5 | 5.4 |
| 1 0 5 | 1.6152 | 56.97 | 2 | 124.5 | 8.0 | 20.6 | 1.7 |
| −1 1 6 | 1.6088 | 57.22 | 2 | 140.3 | 10.0 | 38.9 | 5.9 |
| 2 −1 1 | 1.6077 | 57.26 | 2 | 95.2 | 4.6 | 14.4 | 0.8 |
| 1 1 −6 | 1.6054 | 57.35 | 2 | 112.3 | 6.4 | 25.0 | 2.4 |
| −2 1 3 | 1.6046 | 57.38 | 2 | 128.9 | 8.4 | 19.7 | 1.5 |
| 1 −2 5 | 1.6035 | 57.42 | 2 | 92.0 | 4.3 | 6.3 | 0.2 |
| 2 1 −1 | 1.5969 | 57.68 | 2 | 110.3 | 6.1 | 25.6 | 2.5 |
| 2 0 1 | 1.5808 | 58.33 | 2 | 65.5 | 2.1 | 55.3 | 11.6 |
| 1 4 −4 | 1.5629 | 59.06 | 2 | 104.0 | 5.1 | 31.1 | 3.6 |
| 0 5 −4 | 1.5622 | 59.09 | 2 | 28.6 | 0.4 | 33.5 | 4.2 |
| 0 2 6 | 1.5559 | 59.35 | 2 | 151.7 | 10.8 | 3.8 | 0.1 |
| 1 1 5 | 1.5512 | 59.55 | 2 | 84.2 | 3.3 | 36.7 | 5.0 |
| 0 6 −1 | 1.5429 | 59.90 | 2 | 103.3 | 4.9 | 19.5 | 1.4 |
| 2 1 1 | 1.5129 | 61.21 | 2 | 77.3 | 2.6 | 37.8 | 5.1 |
| 2 0 −4 | 1.5059 | 61.53 | 2 | 27.5 | 0.3 | 35.0 | 4.3 |
| 0 6 1 | 1.5047 | 61.58 | 2 | 23.2 | 0.2 | 44.8 | 7.0 |
| 1 5 −2 | 1.5028 | 61.67 | 2 | 101.7 | 4.4 | 50.0 | 8.7 |
| −2 3 3 | 1.4967 | 61.95 | 2 | 113.6 | 5.5 | 29.4 | 3.0 |
| 1 −6 1 | 1.4854 | 62.48 | 2 | 105.2 | 4.6 | 47.0 | 7.6 |
| −2 4 1 | 1.4733 | 63.04 | 2 | 127.0 | 6.6 | 24.7 | 2.1 |
| 2 −4 0 | 1.4673 | 63.33 | 2 | 26.5 | 0.3 | 40.9 | 5.6 |
| 1 2 5 | 1.4566 | 63.85 | 2 | 51.9 | 1.1 | 61.4 | 12.5 |
| 2 2 −3 | 1.4480 | 64.28 | 2 | 150.1 | 8.8 | 29.9 | 2.9 |
| 1 4 −5 | 1.4463 | 64.36 | 2 | 167.9 | 11.0 | 65.7 | 14.2 |
| −1 3 6 | 1.4458 | 64.39 | 2 | 47.6 | 0.9 | 37.2 | 4.6 |
| 0 6 2 | 1.4416 | 64.60 | 2 | 120.2 | 5.6 | 5.7 | 0.1 |
| 0 5 4 | 1.4407 | 64.64 | 2 | 176.7 | 12.1 | 51.7 | 8.7 |
| 0 3 6 | 1.4398 | 64.69 | 2 | 35.3 | 0.5 | 38.5 | 4.8 |
| 1 3 −6 | 1.4386 | 64.75 | 2 | 70.2 | 1.9 | 51.0 | 8.5 |
| −1 6 2 | 1.4381 | 64.77 | 2 | 79.1 | 2.4 | 47.4 | 7.3 |
| 1 −5 4 | 1.4353 | 64.91 | 2 | 169.7 | 11.1 | 45.9 | 6.8 |
| 2 −4 1 | 1.4324 | 65.07 | 2 | 134.3 | 6.9 | 14.9 | 0.7 |
| 2 2 1 | 1.4185 | 65.78 | 2 | 96.9 | 3.5 | 37.1 | 4.4 |
| 2 −1 3 | 1.4128 | 66.08 | 2 | 107.0 | 4.2 | 11.3 | 0.4 |
| 2 0 −5 | 1.4050 | 66.49 | 2 | 131.9 | 6.3 | 39.4 | 4.9 |
| 2 −2 3 | 1.4037 | 66.57 | 2 | 119.3 | 5.2 | 114.8 | 41.3 |
| 2 0 3 | 1.3895 | 67.33 | 2 | 42.7 | 0.6 | 57.2 | 10.1 |
| −2 2 5 | 1.3802 | 67.85 | 2 | 63.9 | 1.4 | 44.4 | 6.0 |
| 1 −6 3 | 1.3751 | 68.13 | 2 | 54.7 | 1.0 | 52.3 | 8.3 |
| 2 −4 2 | 1.3742 | 68.18 | 2 | 103.0 | 3.7 | 57.3 | 10.0 |
| 0 6 −4 | 1.3720 | 68.31 | 2 | 168.7 | 9.8 | 34.6 | 3.6 |
| −1 6 3 | 1.3711 | 68.36 | 2 | 22.4 | 0.2 | 40.8 | 5.0 |
| 2 −3 3 | 1.3641 | 68.76 | 2 | 49.8 | 0.8 | 40.4 | 4.9 |
| 2 3 −3 | 1.3445 | 69.91 | 2 | 50.6 | 0.8 | 46.9 | 6.5 |

## Limits

Texture, absorption, anomalous scattering and diffuse scattering are left out. No thermal factors or expansion could be calculated for S10, since too many of its interpolated phonons in the learned potential are imaginary. Neutrons are strongly absorbed by natural In, and that absorption is left out.
